# Growing a film: the amorphous limit and substrates: Sr3V5F26, polymorph S2

The nominal charges in Sr3V5F26 are Sr +2, V +4 and F -1.

Five copies of S1, of 102 atoms each, were melted in the learned potential at 1600 K, which is superheated and no melting point, and held there for 8 ps. Each liquid was relaxed as it stood, and also cooled from 1200 to 320 K at 27.5 K/ps and then relaxed.

To melt it, the crystal was expanded and heated in steps. The slowest element's mean square displacement in each step, as the median of the five, and then in each held liquid over its second half:
```
1200 K  2.41 Å²
1600 K  4.92 Å²
in the liquids: 6.7 5.6 6.1 6.8 9.0 Å²
```

Energies in meV/atom at 0 K. Strongest Bragg peak (S1 has 0.40; above 0.5 not counted as a glass, a test that a recrystallised sample would pass here). Share of the nominal anions bonded to another one.
```
melt  quench   E - E(S1)  V/V(S1)  Bragg peak  paired anions
   1  at once      +61.5     1.00        0.17           0.00
   2  at once      +57.9     1.03        0.14           0.00
   3  at once      +56.8     1.02        0.18           0.00
   4  at once      +55.6     1.02        0.12           0.00
   5  at once      +40.9     1.00        0.17           0.00
   1  cooled       +42.2     1.06        0.13           0.00
   2  cooled       +23.4     0.98        0.13           0.00
   3  cooled       +30.4     1.05        0.17           0.00
   4  cooled       +25.4     1.01        0.14           0.00
   5  cooled       +30.5     0.99        0.12           0.00
at once: 5 glasses, lowest +40.9, mean +54.5, standard deviation 7.9
cooled: 5 glasses, lowest +23.4, mean +30.4, standard deviation 7.3
```

The samples are small and were cooled in picoseconds, so a real amorphous film would lie lower, and the limit is an upper bound. The standard deviation is between melts, and leaves out the error of the potential. Only lattices were compared, with nothing calculated of the interface or of reactions at it. Matches in large cells often arise by chance.

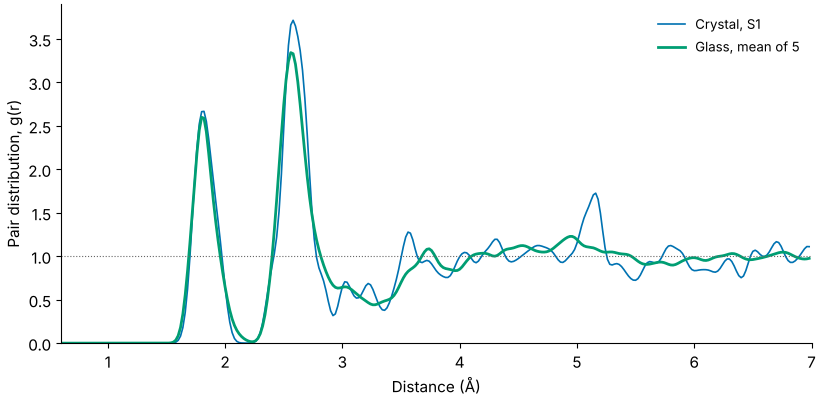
The pair distribution of all atoms in S1 and in the cooled glasses, broadened by 0.05 Å.

Each close polymorph's matches follow. Planes are indexed in the conventional cell on the first line, and a positive strain stretches the film.

```
S2: P1, a b c 5.145 8.889 10.954, angles 67.7 85.5 80.7, from DFT
substrate  face        film plane  cells, film:substrate  area (Å²)  film's strains (%)
MgO        (1 1 0)     (0 1 2)                       1:7       86.8  +0.98 -0.90
Cu         (1 1 1)     (0 0 1)                      2:16       87.8  -0.22 -2.48
LiF        (0 0 1)     (0 1 0)                      2:14      110.7  +0.92 -2.37
LiNbO3     (0 0 0 1)   (0 1 0)                       2:5      113.3  +2.61 -1.74
Pt         (1 1 1)     (0 1 1)                      2:17      113.6  +1.82 -2.87
substrates that match: 5 of 29
```

```
S7: P1, a b c 5.332 9.042 10.378, angles 108.1 91.8 103.6, from DFT
substrate  face        film plane  cells, film:substrate  area (Å²)  film's strains (%)
Au         (1 1 1)     (0 1 0)                      2:15      109.3  +0.83 -1.96
MgO        (1 1 1)     (0 1 0)                      2:15      113.8  +2.88 +0.04
GaP        (0 0 1)     (0 1 -1)                      2:8      118.3  +2.22 -2.94
substrates that match: 3 of 29
```

```
S3: P1, a b c 4.943 9.243 10.849, angles 114.9 95.5 90.6, from DFT
substrate  face        film plane  cells, film:substrate  area (Å²)  film's strains (%)
Cu         (1 1 1)     (0 1 -1)                     1:10       54.9  +2.04 +0.50
Au         (1 1 1)     (0 1 -1)                     2:15      109.3  +1.83 +0.30
LiF        (0 0 1)     (0 1 -1)                     2:14      110.7  +2.56 +0.84
substrates that match: 3 of 29
```

```
S10: P-1, a b c 5.072 9.487 10.482, angles 110.4 92.2 102.1, from DFT
substrate  face        film plane  cells, film:substrate  area (Å²)  film's strains (%)
Cu         (1 1 1)     (0 1 -2)                     1:16       87.8  +0.99 -2.95
MgO        (1 1 1)     (0 1 0)                      2:14      106.3  +2.22 -2.17
Pt         (1 1 1)     (0 0 1)                      2:14       93.6  +1.85 -2.36
LiNbO3     (0 0 0 1)   (0 1 -2)                      1:4       90.6  +2.59 -1.41
CdTe       (0 0 1)     (0 1 0)                       2:5      106.4  +2.60 -2.41
MgF2       (0 0 1)     (0 1 0)                       2:5      105.6  +2.20 -2.78
substrates that match: 10 of 29, the first 6 shown
```

```
S1: Cm, a b c 10.060 19.520 5.164, angles 90.0 90.6 90.0, from DFT
substrate  face        film plane  cells, film:substrate  area (Å²)  film's strains (%)
MgO        (1 1 1)     (1 3 0)                      1:12       91.1  -0.41 -1.44
LiNbO3     (0 0 0 1)   (1 3 0)                       1:4       90.6  -0.65 -1.67
LiF        (0 0 1)     (0 1 0)                      2:13      102.8  +0.91 -1.92
TiO2       (0 0 1)     (0 1 0)                       2:5      105.0  +1.98 -0.88
MgF2       (0 0 1)     (0 1 0)                       2:5      105.6  +2.25 -0.61
Cu         (1 1 1)     (1 1 0)                      2:20      109.8  -0.67 -2.51
substrates that match: 10 of 29, the first 6 shown
```

```
S33: P1, a b c 5.353 8.939 10.427, angles 108.9 91.6 102.5, from DFT
substrate  face        film plane  cells, film:substrate  area (Å²)  film's strains (%)
Au         (1 1 1)     (0 1 0)                      2:15      109.3  +0.41 -2.41
MgO        (1 1 1)     (0 1 0)                      2:15      113.8  +2.46 -0.43
GaP        (0 0 1)     (0 1 -1)                      2:8      118.3  +2.53 -2.92
substrates that match: 3 of 29
```

```
S42: P1, a b c 5.352 8.848 10.761, angles 109.7 93.4 103.5, from DFT
substrate  face        film plane  cells, film:substrate  area (Å²)  film's strains (%)
AlN        (0 0 0 1)   (0 1 -1)                      1:7       58.3  +0.37 -1.92
SiC        (0 0 0 1)   (0 1 -1)                      1:7       57.3  -0.52 -2.79
GaP        (0 0 1)     (0 1 -2)                      1:6       88.8  +2.35 -2.76
Si         (0 0 1)     (0 1 -2)                      1:6       88.6  +2.26 -2.84
Cu         (1 1 1)     (0 0 1)                      2:17       93.3  +2.84 -1.44
MgO        (1 1 1)     (0 0 1)                      2:12       91.1  +1.82 -2.86
substrates that match: 7 of 29, the first 6 shown
```

```
S4: P1, a b c 5.599 8.780 10.616, angles 108.9 94.0 104.5, from DFT
substrate  face        film plane  cells, film:substrate  area (Å²)  film's strains (%)
LiF        (0 0 1)     (0 1 -1)                      1:8       63.3  +2.53 +0.26
CaF2       (0 0 1)     (1 0 0)                       1:6       87.9  +2.27 -2.55
Si         (0 0 1)     (1 0 0)                       1:6       88.6  +2.68 -2.16
GaP        (0 0 1)     (1 0 0)                       1:6       88.8  +2.77 -2.07
Au         (1 1 1)     (1 0 0)                      1:12       87.5  +2.19 -2.93
Pt         (1 1 1)     (0 0 1)                      2:14       93.6  -0.32 -1.41
substrates that match: 7 of 29, the first 6 shown
```

```
S8: P1, a b c 5.660 8.699 10.542, angles 107.3 96.2 103.2, from DFT
substrate  face        film plane  cells, film:substrate  area (Å²)  film's strains (%)
LiF        (0 0 1)     (0 1 -1)                      1:8       63.3  +2.30 -1.24
ZnO        (0 0 0 1)   (0 1 -1)                      1:7       63.3  +2.69 -1.59
Au         (1 1 1)     (1 0 0)                      1:12       87.5  +1.16 -1.23
CaF2       (0 0 1)     (1 0 0)                       1:6       87.9  +2.70 -2.25
Pt         (1 1 1)     (0 0 1)                      2:14       93.6  -0.21 -2.20
Al2O3      (0 1 -1 2)  (0 0 1)                       2:4       97.2  +2.99 -1.53
substrates that match: 6 of 29
```

```
S6: P1, a b c 4.968 9.272 10.891, angles 112.1 91.4 103.8, from DFT
substrate  face        film plane  cells, film:substrate  area (Å²)  film's strains (%)
Au         (1 1 1)     (0 1 -2)                     1:12       87.5  +2.85 +0.76
Cu         (1 1 1)     (0 1 -1)                     2:20      109.8  +1.36 -1.53
substrates that match: 2 of 29
```

Those substrates' conventional cells, in Å, as relaxed in r²SCAN+rVV10:
```
MgO      Fm-3m     4.187 4.187 4.187
Cu       Fm-3m     3.561 3.561 3.561
LiF      Fm-3m     3.977 3.977 3.977
LiNbO3   R3c       5.115 5.115 13.844
Pt       Fm-3m     3.929 3.929 3.929
Au       Fm-3m     4.103 4.103 4.103
GaP      F-43m     5.439 5.439 5.439
CdTe     F-43m     6.523 6.523 6.523
MgF2     P4_2/mnm  4.595 4.595 3.030
TiO2     P4_2/mnm  4.583 4.583 2.951
AlN      P6_3mc    3.101 3.101 4.969
SiC      P6_3mc    3.074 3.074 10.063
Si       Fd-3m     5.434 5.434 5.434
CaF2     Fm-3m     5.413 5.413 5.413
ZnO      P6_3mc    3.231 3.231 5.201
Al2O3    R-3c      4.750 4.750 12.962
```
